# Adsorption of small molecules: BaZn3Au5, polymorph F1

BaZn3Au5 is treated as an alloy, with no charges.

## Set-up

The slabs are cut from polymorph F1, in its state F3-1, as DFT relaxed it. Its indices are those of the surface energies.

The adsorption energy is E = E_both − E_slab − E_molecule, which is negative where the molecule binds. It bears on how the crystal takes to air, and on its use as a sensor or a catalyst.

The face is (0 1 −1), on its best cut. It is the upper side of the (0 1 −1) slab, whose other side differs and isn't searched. It is in a slab of 216 atoms whose surface cell is 10.89 by 25.40 Å at 91.2°, with one molecule in it. The sites are searched in PET-MAD, an open machine-learned potential trained on r²SCAN, with the D3 dispersion correction added. In each try the molecule is turned at random, lowered at a random place until it touches, and relaxed together with 72 of the slab's atoms. Those over 4 Å under the top are held. Water is also started split, as OH and H. A molecule counts as split if its own bonds have changed. After each try the molecule is taken away and the face relaxed again. If that lies over 0.05 eV under the clean face, the molecule has also set off a change of the face, and E_slab is the changed face's energy. A try doesn't count if it gains over 6 eV, if it only swaps an H with the slab, or if the molecule or a piece of it ends over 4.5 Å from the slab.

## The search

PET-MAD returned −708.7897 eV for the clean slab, and the following for the molecules alone.

| Molecule | Energy (eV) | Bonds (Å) |
| --- | --- | --- |
| H₂O | −15.3019 | O–H 0.96, O–H 0.96 |
| CO₂ | −24.7570 | C–O 1.16, C–O 1.16 |
| CO | −16.0395 | O–C 1.13 |
| NH₃ | −20.7768 | N–H 1.01, N–H 1.01, N–H 1.01 |

### H₂O

The contacts are the shortest distance from each of the molecule's elements to the slab, and name the molecule's atom first. The height is its mean above the face's outermost atom.

| Started | Ended | Energy (eV) | E_slab (eV) | Adsorption energy (eV) | Its bonds (Å) | Closest contacts (Å) | Height (Å) | Face's largest move (Å) | Counts |
| --- | --- | --- | --- | --- | --- | --- | --- | --- | --- |
| split | split | −725.5430 | −708.7897 | −1.451 | O–H 0.97 | H–Au 1.80, O–Ba 2.52 | 1.16 | 0.55 | yes |
| split | split | −725.5333 | −708.7897 | −1.442 | O–H 0.97 | H–Au 1.79, O–Ba 2.52 | 1.19 | 0.60 | yes |
| split | split | −725.2777 | −708.7897 | −1.186 | O–H 0.96 | H–Zn 1.73, O–Zn 1.97 | 1.44 | 0.78 | yes |
| split | split | −725.0022 | −708.7897 | −0.911 | O–H 0.96 | H–Zn 1.74, O–Zn 1.96 | 0.84 | 0.30 | yes |
| whole | whole | −724.9479 | −708.7897 | −0.856 | O–H 0.96, O–H 0.98 | H–Au 2.47, O–Ba 2.80 | 2.11 | 0.07 | yes |
| whole | whole | −724.9382 | −708.7897 | −0.847 | O–H 0.96, O–H 0.98 | H–Au 2.58, O–Ba 2.80 | 2.22 | 0.10 | yes |
| split | split | −724.9278 | −708.7897 | −0.836 | O–H 0.96 | H–Zn 1.79, O–Zn 1.98 | 1.29 | 0.38 | yes |
| whole | whole | −724.9178 | −708.7897 | −0.826 | O–H 0.96, O–H 0.98 | H–Au 2.65, O–Ba 2.82 | 2.22 | 0.10 | yes |
| whole | whole | −724.8953 | −708.7897 | −0.804 | O–H 0.96, O–H 0.98 | H–Au 2.54, O–Ba 2.76 | 2.31 | 0.11 | yes |
| whole | whole | −724.8912 | −708.7897 | −0.800 | O–H 0.96, O–H 0.98 | H–Au 2.64, O–Ba 2.75 | 1.91 | 0.10 | yes |
| whole | whole | −724.8866 | −708.7897 | −0.795 | O–H 0.96, O–H 0.99 | H–Au 2.60, O–Ba 2.82 | 1.54 | 0.10 | yes |
| split | split | −724.6707 | −708.7897 | −0.579 | O–H 0.96 | H–Au 1.70, O–Ba 2.40 | 1.59 | 0.80 | yes |
| whole | whole | −724.4538 | −708.7897 | −0.362 | O–H 0.96, O–H 0.97 | H–Au 2.78, O–Au 3.00 | 2.55 | 0.10 | yes |
| split | split | −724.0394 | −708.7897 | 0.052 | O–H 0.96 | H–Au 1.71, O–Zn 1.89 | 1.09 | 1.68 | yes |

### CO₂

| Started | Ended | Energy (eV) | E_slab (eV) | Adsorption energy (eV) | Its bonds (Å) | Closest contacts (Å) | Height (Å) | Face's largest move (Å) | Counts |
| --- | --- | --- | --- | --- | --- | --- | --- | --- | --- |
| whole | whole | −734.1451 | −708.7897 | −0.598 | C–O 1.15, C–O 1.17 | O–Ba 2.99, C–Au 3.23 | 2.96 | 0.09 | yes |
| whole | whole | −734.1447 | −708.7897 | −0.598 | C–O 1.15, C–O 1.17 | O–Ba 3.01, C–Au 3.27 | 2.93 | 0.10 | yes |
| whole | whole | −734.1170 | −708.7897 | −0.570 | C–O 1.15, C–O 1.17 | O–Ba 2.96, C–Au 3.53 | 2.88 | 0.11 | yes |
| whole | whole | −734.1072 | −708.7897 | −0.560 | C–O 1.15, C–O 1.17 | O–Ba 2.93, C–Au 3.58 | 2.76 | 0.11 | yes |
| whole | whole | −734.0824 | −708.7897 | −0.536 | C–O 1.16, C–O 1.16 | O–Ba 3.00, C–Au 3.38 | 2.08 | 0.18 | yes |
| whole | whole | −733.9938 | −708.7897 | −0.447 | C–O 1.15, C–O 1.17 | O–Ba 3.01, C–Zn 3.50 | 2.67 | 0.08 | yes |
| whole | whole | −733.9902 | −708.7897 | −0.444 | C–O 1.16, C–O 1.16 | C–Au 3.43, O–Au 3.52 | 3.24 | 0.08 | yes |

### CO

| Started | Ended | Energy (eV) | E_slab (eV) | Adsorption energy (eV) | Its bonds (Å) | Closest contacts (Å) | Height (Å) | Face's largest move (Å) | Counts |
| --- | --- | --- | --- | --- | --- | --- | --- | --- | --- |
| whole | whole | −725.3609 | −708.7897 | −0.532 | O–C 1.15 | C–Au 2.01, O–Au 3.14 | 2.51 | 0.25 | yes |
| whole | whole | −725.3352 | −708.7897 | −0.506 | O–C 1.16 | C–Au 2.01, O–Ba 3.10 | 2.06 | 0.24 | yes |
| whole | whole | −725.3141 | −708.7897 | −0.485 | O–C 1.14 | C–Zn 2.01, O–Zn 3.15 | 2.52 | 0.21 | yes |
| whole | whole | −725.2942 | −708.7897 | −0.465 | O–C 1.15 | C–Au 2.28, O–Au 3.10 | 2.44 | 0.14 | yes |
| whole | whole | −725.0927 | −708.7897 | −0.264 | O–C 1.15 | C–Au 2.83, O–Ba 3.04 | 2.30 | 0.11 | yes |
| whole | whole | −725.0890 | −708.7897 | −0.260 | O–C 1.13 | C–Au 3.19, O–Au 3.55 | 3.11 | 0.09 | yes |
| whole | whole | −724.9945 | −708.7897 | −0.165 | O–C 1.15 | O–Ba 3.00, C–Zn 3.12 | 1.96 | 0.08 | yes |

### NH₃

| Started | Ended | Energy (eV) | E_slab (eV) | Adsorption energy (eV) | Its bonds (Å) | Closest contacts (Å) | Height (Å) | Face's largest move (Å) | Counts |
| --- | --- | --- | --- | --- | --- | --- | --- | --- | --- |
| whole | whole | −730.4424 | −708.7897 | −0.876 | N–H 1.01, N–H 1.02, N–H 1.02 | N–Ba 2.93, H–Au 2.99 | 2.67 | 0.11 | yes |
| whole | whole | −730.3822 | −708.7897 | −0.816 | N–H 1.01, N–H 1.02, N–H 1.02 | H–Au 2.69, N–Ba 2.93 | 2.43 | 0.16 | yes |
| whole | whole | −730.3789 | −708.7897 | −0.812 | N–H 1.01, N–H 1.02, N–H 1.02 | N–Ba 2.87, H–Au 2.95 | 2.20 | 0.17 | yes |
| whole | whole | −730.3362 | −708.7897 | −0.770 | N–H 1.01, N–H 1.02, N–H 1.02 | N–Ba 2.93, H–Zn 3.19 | 2.32 | 0.13 | yes |
| whole | whole | −730.0104 | −708.7897 | −0.444 | N–H 1.01, N–H 1.01, N–H 1.01 | N–Au 2.54, H–Au 2.90 | 2.54 | 0.11 | yes |
| whole | whole | −729.7747 | −708.7897 | −0.208 | N–H 1.01, N–H 1.01, N–H 1.02 | H–Au 2.79, N–Au 3.53 | 3.09 | 0.08 | yes |
| whole | whole | −729.7583 | −708.7897 | −0.192 | N–H 1.01, N–H 1.01, N–H 1.02 | H–Au 2.66, N–Au 3.51 | 3.34 | 0.10 | yes |

For the most strongly bound try, H₂O, split, E = −725.5430 − (−708.7897) − (−15.3019) = −1.451 eV. The whole search took 10 minutes on a machine with 60 CPU cores.

## Result

| Molecule | PET-MAD (eV) | Closest contacts (Å) |
| --- | --- | --- |
| H₂O, split | −1.45 | H–Au 1.80, O–Ba 2.52 |
| NH₃ | −0.88 | N–Ba 2.93, H–Au 2.99 |
| H₂O | −0.86 | H–Au 2.47, O–Ba 2.80 |
| CO₂ | −0.60 | O–Ba 2.99, C–Au 3.23 |
| CO | −0.53 | C–Au 2.01, O–Au 3.14 |

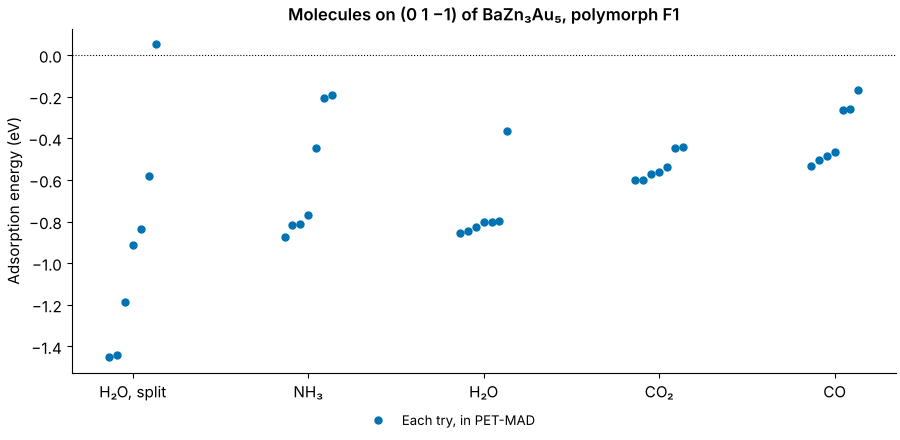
The adsorption energy at the end of each try that counts. Below zero the molecule is bound.

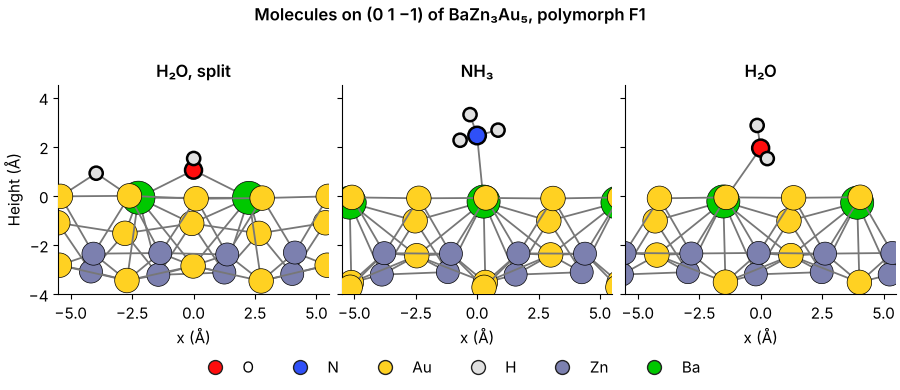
The geometries of the most strongly bound molecules in PET-MAD, seen along y, with a slice of the slab 7.2 Å deep. The molecule's atoms have heavy outlines and are drawn in front, and heights are from the face's outermost atom, which can lie outside the slice.

## Limits

These are static energies at 0 K for one molecule in each cell, with no zero-point energy or entropy. No barrier to splitting was calculated, and a search from random starts can miss the lowest site. Molecules with a spin, such as O₂, were left out, as PET-MAD has none. CO₂ was only started straight, and its lowest try stayed nearly so. Bent and bonded to the face, it might bind far more strongly. Spin–orbit coupling is left out, though it is strong in Au. No try has a value in DFT, so these have no error bar.

## Warnings and later runs

These are from the report's output for this calculation, and apply here too.

PET-MAD usually overbinds CO₂. On other faces, DFT bound it more weakly in 95% of 257 checks, by a median of 0.15 eV, or 28%.
